# Permittivity and Born charges: Pd2SCl6, polymorph S2

The nominal charges in Pd2SCl6 are Pd +4, S -2 and Cl -1.

## The electrons' response

A steady field polarises the electrons while the nuclei stay where they are. Density-functional perturbation theory gives that response, local fields included, here in r²SCAN in our DFT code, starting from a mesh of 4×4×4 k-points. The cell is the one that was relaxed for the vibrations, in r²SCAN+rVV10, and the axes are its Cartesian ones. The gap in this run is 1.35 eV.

It returned the following, as our script lays it out, with the sites numbered from 0 in the order S1, S2, Cl1, Cl2, Cl3, Cl4, Cl5, Cl6, Cl7, Cl8, Cl9, Cl10, Cl11, Cl12, Pd1, Pd2, Pd3, Pd4.

```
  ε∞ (high-frequency dielectric tensor):
        5.130862    -0.102074    -0.208446
       -0.102074     4.314651     0.196626
       -0.208446     0.196626     4.361504
  Born effective charges Z* (e; rows j = field, columns β = displacement):
    site 0:
          2.333711    -0.319698    -0.191477
         -0.760356     1.386158    -0.633113
         -0.290168    -0.066843     1.325388
    site 1:
          2.333711    -0.319698    -0.191477
         -0.760356     1.386158    -0.633113
         -0.290168    -0.066843     1.325388
    site 2:
         -1.385350     0.287684     0.384710
          0.750821    -0.320398    -0.085777
          0.733928    -0.155441    -0.257399
    site 3:
         -1.356105    -0.040356     0.135959
         -0.362375    -0.408599     0.232691
          0.084609     0.045916    -1.291960
    site 4:
          0.086186     0.019950    -0.406648
          0.187778    -0.441714     0.550572
         -0.433117     0.114089     0.028082
    site 5:
          0.086186     0.019950    -0.406648
          0.187778    -0.441714     0.550572
         -0.433117     0.114089     0.028082
    site 6:
         -1.098772     0.116104    -0.094822
         -0.039220    -0.260562     0.151060
         -0.078212     0.098107    -0.074847
    site 7:
         -1.098772     0.116104    -0.094822
         -0.039220    -0.260562     0.151060
         -0.078212     0.098107    -0.074847
    site 8:
         -1.356105    -0.040356     0.135959
         -0.362375    -0.408599     0.232691
          0.084609     0.045916    -1.291960
    site 9:
         -1.385350     0.287684     0.384710
          0.750821    -0.320398    -0.085777
          0.733928    -0.155441    -0.257399
    site 10:
         -0.118946     0.283704     0.232893
          0.364075    -1.035201    -0.242340
          0.301658     0.020079    -1.003425
    site 11:
         -0.352009    -0.329193    -0.357281
         -0.241055    -0.428092    -0.475574
         -0.121037    -0.396810    -0.608069
    site 12:
         -0.118946     0.283704     0.232893
          0.364075    -1.035201    -0.242340
          0.301658     0.020079    -1.003425
    site 13:
         -0.352009    -0.329193    -0.357281
         -0.241055    -0.428092    -0.475574
         -0.121037    -0.396810    -0.608069
    site 14:
          0.940634     0.032790     0.330028
          0.126321     0.775038     0.077082
          0.116420     0.133533     0.772277
    site 15:
          0.940634     0.032790     0.330028
          0.126321     0.775038     0.077082
          0.116420     0.133533     0.772277
    site 16:
          0.661486     0.464713    -0.125673
          0.267798     0.943339     0.631522
         -0.280328     0.545465     0.943580
    site 17:
          1.239820    -0.566679     0.058948
         -0.319774     0.523401     0.219277
         -0.347833    -0.130723     1.276325
  Z* charge neutrality: 0.00825622 e pre-enforcement
  ε∞ is read to err by 0.028410, Z* by 0.014675 e
```

This build chooses its own k-points for the field. Its relative estimates, times the values, put the error of ε∞ at 0.0284 and that of the charges at 0.0147 e.

The principal values of the electronic permittivity ε∞ are 4.136, 4.463 and 5.209, with a mean of 4.602. Their square roots, 2.034, 2.112 and 2.282, are the refractive indices well below the gap and above the vibrations.

## Born charges

A Born charge Z*(αβ) is the dipole along α that appears for each Å that the atom moves along β, which is also the force along β in a field along α. The charges have to sum to zero over the cell. Our DFT code's raw ones missed that by 0.0083 e, which it took off itself. The printed tensors come to the following in e, for one atom of each site:

| Site | Atoms | Mean | Principal values of the symmetric part |
| --- | --- | --- | --- |
| S1 | 2 | 1.682 | 0.80 1.66 2.58 |
| Cl1 | 2 | -0.654 | -1.80 -0.18 0.02 |
| Cl2 | 2 | -1.019 | -1.49 -1.21 -0.35 |
| Cl3 | 2 | -0.109 | -0.73 -0.10 0.51 |
| Cl5 | 2 | -0.478 | -1.11 -0.32 -0.01 |
| Cl9 | 2 | -0.719 | -1.28 -0.91 0.03 |
| Cl10 | 2 | -0.463 | -1.14 -0.21 -0.04 |
| Pd1 | 2 | 0.829 | 0.61 0.74 1.14 |
| Pd3 | 1 | 0.849 | 0.07 0.92 1.55 |
| Pd4 | 1 | 1.013 | 0.31 1.19 1.54 |

The mean Born charges are +1.68 on S (nominally -2), -0.57 on Cl (nominally -1) and +0.88 on Pd (nominally +4). A Born charge differs from the ion's own charge because electrons shift along the bonds as their lengths change. The nominal charges are only those assumed for the formula, and needn't be the ions' own.

## The lattice's part

In a slow field the ions move too, along the modes that were calculated for the vibrations at Γ. A mode with the mass-weighted eigenvector e has the dipole p(α) = Σ Z*(αβ) e(β)/√m, summed over the atoms, and adds 4π(e²/4πε₀) p(α) p(β)/(V ω²) to the permittivity, where e²/4πε₀ = 14.400 eV Å.

For the mode that adds most, at 36 cm⁻¹ (Au), |p|² is 0.01420 e²/amu, ω² is 0.00485 eV/Å²/amu and V is 445.04 Å³. So it adds 4π × 14.400 × 0.01420/(445.04 × 0.00485) = 1.191 to the trace, or 0.397 to the mean. All the real modes that carry a dipole follow.

| cm⁻¹ | Symmetry | Dipole p (e/√amu) | Δε xx | yy | zz | yz | xz | xy | Mean |
| --- | --- | --- | --- | --- | --- | --- | --- | --- | --- |
| 36.3 | Au | -0.0608 -0.0174 0.1010 | 0.310 | 0.025 | 0.855 | -0.148 | -0.515 | 0.089 | 0.397 |
| 50.6 | Au | 0.0075 0.0278 0.0389 | 0.002 | 0.033 | 0.065 | 0.047 | 0.013 | 0.009 | 0.034 |
| 63.2 | Au | 0.0129 -0.0102 -0.0037 | 0.005 | 0.003 | 0.000 | 0.001 | -0.001 | -0.004 | 0.003 |
| 86.9 | Au | 0.0270 -0.0398 0.0623 | 0.011 | 0.023 | 0.057 | -0.036 | 0.025 | -0.016 | 0.030 |
| 90.0 | Au | -0.0727 0.0091 0.0228 | 0.072 | 0.001 | 0.007 | 0.003 | -0.023 | -0.009 | 0.027 |
| 93.7 | Au | 0.0057 0.0295 0.0059 | 0.000 | 0.011 | 0.000 | 0.002 | 0.000 | 0.002 | 0.004 |
| 101.9 | Au | 0.0129 -0.0076 -0.0053 | 0.002 | 0.001 | 0.000 | 0.000 | -0.001 | -0.001 | 0.001 |
| 110.8 | Au | 0.1101 0.0006 -0.0184 | 0.109 | 0.000 | 0.003 | 0.000 | -0.018 | 0.001 | 0.037 |
| 117.6 | Au | -0.0461 0.0880 -0.1995 | 0.017 | 0.062 | 0.318 | -0.140 | 0.073 | -0.032 | 0.132 |
| 132.4 | Au | 0.0402 0.0273 -0.2477 | 0.010 | 0.005 | 0.387 | -0.043 | -0.063 | 0.007 | 0.134 |
| 137.9 | Au | 0.0859 0.0513 -0.1116 | 0.043 | 0.015 | 0.072 | -0.033 | -0.056 | 0.026 | 0.044 |
| 145.8 | Au | -0.0175 0.0292 0.0918 | 0.002 | 0.004 | 0.044 | 0.014 | -0.008 | -0.003 | 0.017 |
| 163.4 | Au | 0.0288 0.1066 -0.0709 | 0.003 | 0.047 | 0.021 | -0.031 | -0.008 | 0.013 | 0.024 |
| 165.7 | Au | -0.0755 0.0170 0.0647 | 0.023 | 0.001 | 0.017 | 0.004 | -0.020 | -0.005 | 0.014 |
| 174.9 | Au | -0.0361 0.0136 0.0421 | 0.005 | 0.001 | 0.006 | 0.002 | -0.005 | -0.002 | 0.004 |
| 184.8 | Au | 0.0154 0.0154 0.0339 | 0.001 | 0.001 | 0.004 | 0.002 | 0.002 | 0.001 | 0.002 |
| 229.7 | Au | -0.0480 0.0059 -0.1522 | 0.005 | 0.000 | 0.049 | -0.002 | 0.015 | -0.001 | 0.018 |
| 280.4 | Au | -0.0200 0.1718 -0.0628 | 0.001 | 0.042 | 0.006 | -0.015 | 0.002 | -0.005 | 0.016 |
| 287.4 | Au | -0.1114 -0.2417 -0.0758 | 0.017 | 0.078 | 0.008 | 0.025 | 0.011 | 0.036 | 0.034 |
| 304.3 | Au | 0.2243 -0.1310 0.0047 | 0.060 | 0.020 | 0.000 | -0.001 | 0.001 | -0.035 | 0.027 |
| 317.6 | Au | 0.0387 0.0562 -0.0324 | 0.002 | 0.003 | 0.001 | -0.002 | -0.001 | 0.002 | 0.002 |
| 322.2 | Au | 0.0082 -0.1217 -0.2913 | 0.000 | 0.016 | 0.090 | 0.038 | -0.003 | -0.001 | 0.035 |
| 329.2 | Au | 0.1450 0.2720 0.1155 | 0.021 | 0.076 | 0.014 | 0.032 | 0.017 | 0.040 | 0.037 |
| 336.1 | Au | -0.3320 -0.0618 0.0407 | 0.108 | 0.004 | 0.002 | -0.002 | -0.013 | 0.020 | 0.038 |
| 364.0 | Au | 0.1687 -0.0771 0.0614 | 0.024 | 0.005 | 0.003 | -0.004 | 0.009 | -0.011 | 0.011 |
| 441.6 | Au | 0.0465 -0.2651 0.2482 | 0.001 | 0.040 | 0.035 | -0.037 | 0.007 | -0.007 | 0.025 |
| 471.7 | Au | 0.6741 -0.3086 -0.2021 | 0.226 | 0.047 | 0.020 | 0.031 | -0.068 | -0.103 | 0.098 |

With ε∞, the static permittivity is:

```
 6.210  -0.091  -0.837
-0.091   4.879  -0.098
-0.837  -0.098   6.446
```

Its principal values are 4.85, 5.51 and 7.17, with a mean of 5.85, of which the lattice gives 21%. It is the value at fixed cell shape, harmonic and at 0 K.

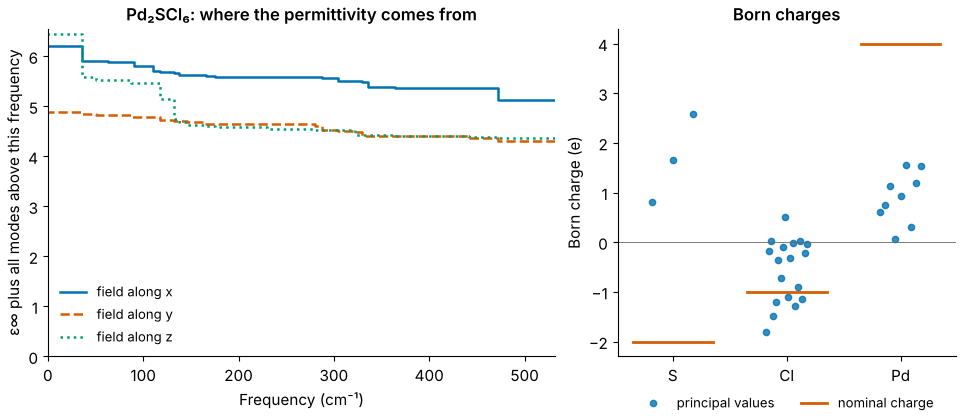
Left: the diagonal entries of the permittivity of polymorph S2 of Pd2SCl6, as ε∞ plus what each real polar mode adds, summed from the highest mode down, so that they reach the static values at zero frequency. Right: the three principal values of the Born charge of each site, by element.

## Longitudinal modes

A long longitudinal wave of polarisation carries its own field, which stiffens it. For a wave along the unit vector q, the dynamical matrix gains 4π(e²/4πε₀) (q·p)(q·p)′/(V q·ε∞·q) between any two polar modes. The table has the polar modes' frequencies in cm⁻¹, in order, without that field and for waves along each axis. A row needn't be one mode throughout, since the field mixes them.

| No field | q along x | q along y | q along z |
| --- | --- | --- | --- |
| 36.3 | 37.2 | 36.4 | 38.9 |
| 50.6 | 50.6 | 50.8 | 51.0 |
| 63.2 | 63.2 | 63.2 | 63.2 |
| 86.9 | 87.0 | 87.1 | 87.3 |
| 90.0 | 90.6 | 90.0 | 90.1 |
| 93.7 | 93.7 | 93.8 | 93.7 |
| 101.9 | 101.9 | 101.9 | 101.9 |
| 110.8 | 111.8 | 110.8 | 110.8 |
| 117.6 | 117.8 | 118.4 | 120.2 |
| 132.4 | 132.5 | 132.4 | 136.1 |
| 137.9 | 138.5 | 138.1 | 140.8 |
| 145.8 | 145.8 | 145.8 | 147.3 |
| 163.4 | 163.5 | 164.2 | 163.8 |
| 165.7 | 166.0 | 165.7 | 166.2 |
| 174.9 | 175.0 | 175.0 | 175.1 |
| 184.8 | 184.8 | 184.8 | 184.9 |
| 229.7 | 229.8 | 229.7 | 231.0 |
| 280.4 | 280.4 | 281.2 | 280.5 |
| 287.4 | 287.7 | 289.9 | 287.6 |
| 304.3 | 305.8 | 305.1 | 304.4 |
| 317.6 | 317.7 | 317.7 | 317.6 |
| 322.2 | 322.2 | 322.6 | 325.2 |
| 329.2 | 329.6 | 332.3 | 330.1 |
| 336.1 | 339.6 | 336.4 | 336.2 |
| 364.0 | 364.9 | 364.2 | 364.1 |
| 441.6 | 441.6 | 443.5 | 443.4 |
| 471.7 | 482.5 | 474.6 | 472.9 |

The Lyddane–Sachs–Teller relation checks the bookkeeping: the product of the squared frequencies with the field, over that without it, has to equal ε(0)/ε∞ along q. Along x the product is 1.210, and 6.210/5.131 = 1.210. Along y the product is 1.131, and 4.879/4.315 = 1.131. Along z the product is 1.478, and 6.446/4.362 = 1.478.

Over all directions the highest polar vibration reaches 485 cm⁻¹, against 472 without the field.

## Error bars

The response was calculated again on the same structure in HSE06, from a mesh of 2×2×2, to see how much rests on the functional. That run printed:

```
  ε∞ (high-frequency dielectric tensor):
        4.372270    -0.105781    -0.156755
       -0.105781     3.791508     0.165655
       -0.156755     0.165655     3.794384
  Born effective charges Z* (e; rows j = field, columns β = displacement):
    site 0:
         2.19450   -0.25225   -0.21992
        -0.58824    1.14095   -0.55094
        -0.24400   -0.06043    1.37637
    site 1:
         2.19450   -0.25225   -0.21992
        -0.58824    1.14095   -0.55094
        -0.24400   -0.06043    1.37637
    site 2:
        -1.22695    0.25819    0.32626
         0.63228   -0.26551   -0.07534
         0.62808   -0.13039   -0.19236
    site 3:
        -1.35209   -0.06735    0.10255
        -0.32841   -0.42512    0.19490
         0.07654    0.06764   -1.20236
    site 4:
         0.07226   -0.00640   -0.26574
         0.13386   -0.39720    0.49295
        -0.36615    0.11391   -0.14897
    site 5:
         0.07226   -0.00640   -0.26574
         0.13386   -0.39720    0.49295
        -0.36615    0.11391   -0.14897
    site 6:
        -1.35842    0.04540   -0.09093
        -0.03126   -0.28641    0.16290
        -0.07564    0.10448   -0.08031
    site 7:
        -1.35842    0.04540   -0.09093
        -0.03126   -0.28641    0.16290
        -0.07564    0.10448   -0.08031
    site 8:
        -1.35209   -0.06735    0.10255
        -0.32841   -0.42512    0.19490
         0.07654    0.06764   -1.20236
    site 9:
        -1.22695    0.25819    0.32626
         0.63228   -0.26551   -0.07534
         0.62808   -0.13039   -0.19236
    site 10:
        -0.15443    0.32696    0.30386
         0.37839   -1.04927   -0.28749
         0.31790   -0.05209   -1.05793
    site 11:
        -0.49171   -0.38554   -0.42169
        -0.33262   -0.49935   -0.55828
        -0.22902   -0.45479   -0.68237
    site 12:
        -0.15443    0.32696    0.30386
         0.37839   -1.04927   -0.28749
         0.31790   -0.05209   -1.05793
    site 13:
        -0.49171   -0.38554   -0.42169
        -0.33262   -0.49935   -0.55828
        -0.22902   -0.45479   -0.68237
    site 14:
         1.05116    0.03484    0.31207
         0.17309    0.99480    0.09936
         0.19010    0.16862    0.74756
    site 15:
         1.05116    0.03484    0.31207
         0.17309    0.99480    0.09936
         0.19010    0.16862    0.74756
    site 16:
         1.03034    0.72561   -0.10198
         0.28708    1.02469    0.73561
        -0.23238    0.60485    1.06939
    site 17:
         1.50101   -0.63332    0.00906
        -0.36128    0.54954    0.30825
        -0.36326   -0.11874    1.41136
  Z* charge neutrality: 1.944e-2 e pre-enforcement
  solved inside a basis spanned on kpoints, on 4×4×4 k-points, taken by the longest dipole's decay: ε∞ is read to err by 3.6e-2, Z* by 2.0e-1 e
```

Its mean ε∞ is 3.9861, and its Born charges differ from the first run's by at most 0.369 e. Our DFT code puts this run's own error in ε∞ at 0.036.

The mean of ε∞ is 4.60 ± 0.03. Worked out again, it changes by 0.028 with ε∞ raised by the program's estimate of its error. With the field's response in HSE06 instead it is 3.99, which the error bar leaves out.

The mean static permittivity is 5.85 ± 0.04. Worked out again, it changes by 0.015 with every frequency raised by 0.35%, as the tests moved the first frozen mode, with its noise added in quadrature; by 0.016 with the Born charges raised by the program's estimate of their error; by 0.028 with ε∞ raised by the program's estimate of its error. In quadrature those give 0.036. With the field's response in HSE06 instead it is 5.13, which the error bar leaves out.

The error bars are numerical, and rounded up. They leave out the functional's own error, which is usually the larger, and all effects of temperature.

```
Our DFT code, r²SCAN, ε∞ and the Born charges: 18 atoms (P-1 at rest), 4×4×4 k-points, 500 eV, 4 s on one NVIDIA H100 GPU
Our DFT code, HSE06, ε∞ and the Born charges: 18 atoms (P-1 at rest), 2×2×2 k-points, 500 eV, 7.9 min on one NVIDIA H100 GPU
```

## Limits

The static value is harmonic, at 0 K and fixed cell shape, and leaves out any conduction by ions or electrons. The gap in r²SCAN is 1.35 eV. Such functionals usually make gaps too narrow, which makes ε∞ too high.
